# Permittivity and Born charges: AlAg10B5Se6S8, polymorph F1

The nominal charges in AlAg10B5Se6S8 are Al +3, Ag +1, B +3, Se -2 and S -2.

Polymorph F1 of AlAg10B5Se6S8 has several orderings, and each that is calculated stands for those nearest to it. At 300 K, ordering F1-1 (P1) stands for 94% of the polymorph. Orderings that stand for the other 6% weren't taken further.

## The electrons' response

A steady field polarises the electrons while the nuclei stay where they are. Density-functional perturbation theory gives that response, local fields included, here in r²SCAN in our DFT code, starting from a mesh of 4×4×3 k-points. The cell is the one that was relaxed for the vibrations, in r²SCAN+rVV10, and the axes are its Cartesian ones. The gap in this run is 1.27 eV.

It returned the following, as our script lays it out, with the sites numbered from 0 in the order B1, B2, B3, B4, B5, Al1, S1, S2, S3, S4, S5, S6, S7, S8, Se1, Se2, Se3, Se4, Se5, Se6, Ag1, Ag2, Ag3, Ag4, Ag5, Ag6, Ag7, Ag8, Ag9, Ag10.

```
  ε∞ (high-frequency dielectric tensor):
        6.964774     0.002784     0.378850
        0.002784     7.305728    -0.218831
        0.378850    -0.218831     7.494125
  Born effective charges Z* (e; rows j = field, columns β = displacement):
    site 0:
          1.717558    -0.105509    -0.108012
          0.003674     1.243493     0.101707
         -0.079404    -0.308868     1.477266
    site 1:
          0.243264     0.446580     1.103888
          0.008039     2.008079    -0.734595
          0.798507     0.016316     2.295969
    site 2:
          0.540159     0.515224     0.458605
          0.355047     1.915906    -0.901278
          0.162841    -0.088327     1.875805
    site 3:
          1.494475    -0.535850     0.060573
         -1.152883     0.110118    -0.472772
         -0.509911    -0.784687     2.637137
    site 4:
          1.713226     0.156554     0.024330
          0.438414     1.421165     0.103142
         -0.352549    -0.209539     1.422807
    site 5:
          2.924072     0.350607     0.007141
         -0.187907     2.842942    -0.059048
         -0.490691    -0.105286     2.462272
    site 6:
         -1.121432    -0.519072    -0.149722
         -0.409346    -1.843224    -0.118983
          0.249048     0.009480    -1.246439
    site 7:
         -1.055509     0.166199    -0.555300
          0.499456    -0.959876    -0.026395
         -0.574853     0.038505    -1.389379
    site 8:
         -0.989512     0.096134    -0.676257
          0.297949    -2.304405     0.819826
         -0.572445     0.719918    -1.954130
    site 9:
         -0.920807    -0.002818    -0.151477
          0.112942    -0.937159     0.544631
         -0.024251     0.231850    -2.790133
    site 10:
         -1.392528    -0.087724    -0.794675
         -0.087180    -0.850574    -0.209549
         -0.517577    -0.455301    -1.614760
    site 11:
         -0.543500     0.152722    -0.188073
          0.358276    -1.618788     0.846347
         -0.154304     0.493661    -1.124295
    site 12:
         -0.856506    -0.024318    -0.269544
          0.027977    -1.725992     0.204524
         -0.049194     0.343656    -1.433731
    site 13:
         -1.581764    -0.389693    -0.120991
         -0.457880    -1.728916     0.364914
          0.039216     0.189519    -0.893197
    site 14:
         -1.385141    -0.078060     0.343338
          0.064457    -1.850109    -0.387465
          0.306897    -0.541986    -2.506077
    site 15:
         -1.586976     0.110246    -0.055479
          0.136511    -1.440770    -0.319831
         -0.067395    -0.200153    -1.565022
    site 16:
         -2.263183    -0.304880    -0.492350
          0.121080    -1.310017    -0.015341
         -0.628468     0.067434    -2.089501
    site 17:
         -1.330177     0.171835     0.052954
          0.467798    -1.335781    -0.015351
          0.660069     0.189211    -1.886069
    site 18:
         -2.626874     0.076999     0.028554
         -0.164059    -1.703474     0.219407
          0.214460     0.299814    -1.596953
    site 19:
         -1.582675    -0.070782     0.162963
         -0.222922    -1.219554    -0.072347
          0.074335    -0.008852    -1.601513
    site 20:
          1.080318     0.044943     0.135310
         -0.027910     1.283605     0.164770
          0.140783     0.175007     0.917961
    site 21:
          1.048590    -0.138465     0.178811
         -0.063197     1.407124     0.095488
          0.290356     0.122425     0.990003
    site 22:
          1.100429     0.141724     0.125738
          0.187924     1.317688    -0.093494
          0.040619     0.028887     1.185342
    site 23:
          1.016105    -0.122025     0.168034
         -0.118811     1.037675     0.046154
          0.130186     0.254535     1.009974
    site 24:
          1.311050    -0.179461     0.099039
          0.045449     1.092724     0.172783
          0.239387     0.182646     1.260284
    site 25:
          1.486532     0.036557     0.092191
         -0.094121     0.955076     0.144496
          0.109705     0.060772     1.195601
    site 26:
          0.543208     0.337969     0.196498
         -0.164910     0.980352    -0.077682
          0.190922    -0.126462     1.294154
    site 27:
          1.015251    -0.169733    -0.030400
         -0.044293     1.124558    -0.247242
          0.081616    -0.259076     1.323168
    site 28:
          1.140327    -0.099444     0.191118
         -0.018053     1.317687    -0.009843
          0.118304    -0.164373     1.279710
    site 29:
          0.862018     0.023544     0.163194
          0.088479     0.770447    -0.066972
          0.173790    -0.170726     1.063747
  Z* charge neutrality: 0.00495766 e pre-enforcement
  ε∞ is read to err by 0.018094, Z* by 0.007966 e
```

This build chooses its own k-points for the field. Its relative estimates, times the values, put the error of ε∞ at 0.0181 and that of the charges at 0.00797 e.

The principal values of the electronic permittivity ε∞ are 6.747, 7.245 and 7.773, with a mean of 7.255. Their square roots, 2.597, 2.692 and 2.788, are the refractive indices well below the gap and above the vibrations.

## Born charges

A Born charge Z*(αβ) is the dipole along α that appears for each Å that the atom moves along β, which is also the force along β in a field along α. The charges have to sum to zero over the cell. Our DFT code's raw ones missed that by 0.005 e, which it took off itself. The printed tensors come to the following in e, for one atom of each site:

| Site | Atoms | Mean | Principal values of the symmetric part |
| --- | --- | --- | --- |
| B1 | 1 | 1.479 | 1.19 1.50 1.75 |
| B2 | 1 | 1.516 | -0.18 1.97 2.76 |
| B3 | 1 | 1.444 | 0.29 1.65 2.40 |
| B4 | 1 | 1.414 | -0.43 1.89 2.79 |
| B5 | 1 | 1.519 | 1.22 1.38 1.95 |
| Al1 | 1 | 2.743 | 2.35 2.80 3.08 |
| S1 | 1 | -1.404 | -2.07 -1.26 -0.88 |
| S2 | 1 | -1.135 | -1.86 -1.06 -0.48 |
| S3 | 1 | -1.749 | -3.07 -1.52 -0.66 |
| S4 | 1 | -1.549 | -2.87 -0.93 -0.84 |
| S5 | 1 | -1.286 | -2.24 -0.96 -0.66 |
| S6 | 1 | -1.096 | -2.14 -0.66 -0.48 |
| S7 | 1 | -1.339 | -1.90 -1.31 -0.81 |
| S8 | 1 | -1.401 | -2.11 -1.32 -0.77 |
| Se1 | 1 | -1.914 | -2.81 -1.68 -1.26 |
| Se2 | 1 | -1.531 | -1.78 -1.63 -1.19 |
| Se3 | 1 | -1.888 | -2.75 -1.63 -1.29 |
| Se4 | 1 | -1.517 | -2.07 -1.58 -0.91 |
| Se5 | 1 | -1.976 | -2.65 -1.90 -1.38 |
| Se6 | 1 | -1.468 | -1.72 -1.53 -1.15 |
| Ag1 | 1 | 1.094 | 0.79 1.12 1.36 |
| Ag2 | 1 | 1.149 | 0.75 1.26 1.44 |
| Ag3 | 1 | 1.201 | 0.97 1.22 1.41 |
| Ag4 | 1 | 1.021 | 0.74 1.15 1.18 |
| Ag5 | 1 | 1.221 | 0.92 1.27 1.47 |
| Ag6 | 1 | 1.212 | 0.91 1.21 1.52 |
| Ag7 | 1 | 0.939 | 0.47 0.99 1.36 |
| Ag8 | 1 | 1.154 | 0.90 1.05 1.51 |
| Ag9 | 1 | 1.246 | 1.04 1.24 1.46 |
| Ag10 | 1 | 0.899 | 0.66 0.87 1.17 |

The mean Born charges are +1.47 on B (nominally +3), +2.74 on Al (nominally +3), -1.37 on S (nominally -2), -1.72 on Se (nominally -2) and +1.11 on Ag (nominally +1). A Born charge differs from the ion's own charge because electrons shift along the bonds as their lengths change. The nominal charges are only those assumed for the formula, and needn't be the ions' own.

## The lattice's part

In a slow field the ions move too, along the modes that were calculated for the vibrations at Γ. A mode with the mass-weighted eigenvector e has the dipole p(α) = Σ Z*(αβ) e(β)/√m, summed over the atoms, and adds 4π(e²/4πε₀) p(α) p(β)/(V ω²) to the permittivity, where e²/4πε₀ = 14.400 eV Å.

For the mode that adds most, at 18 cm⁻¹ (A), |p|² is 0.01053 e²/amu, ω² is 0.00113 eV/Å²/amu and V is 590.75 Å³. So it adds 4π × 14.400 × 0.01053/(590.75 × 0.00113) = 2.845 to the trace, or 0.948 to the mean. All the real modes that carry a dipole follow.

| cm⁻¹ | Symmetry | Dipole p (e/√amu) | Δε xx | yy | zz | yz | xz | xy | Mean |
| --- | --- | --- | --- | --- | --- | --- | --- | --- | --- |
| 17.6 | A | -0.0251 0.0776 -0.0623 | 0.170 | 1.626 | 1.049 | -1.306 | 0.423 | -0.526 | 0.948 |
| 23.0 | A | 0.0070 0.0263 0.0940 | 0.008 | 0.109 | 1.385 | 0.388 | 0.103 | 0.029 | 0.501 |
| 27.7 | A | -0.0543 -0.1157 -0.0808 | 0.320 | 1.453 | 0.708 | 1.014 | 0.476 | 0.682 | 0.827 |
| 31.7 | A | 0.0184 0.0002 0.0155 | 0.028 | 0.000 | 0.020 | 0.000 | 0.024 | 0.000 | 0.016 |
| 32.5 | A | 0.0331 -0.0661 -0.0255 | 0.087 | 0.345 | 0.051 | 0.133 | -0.067 | -0.173 | 0.161 |
| 36.0 | A | -0.0385 -0.0362 0.0228 | 0.095 | 0.084 | 0.034 | -0.053 | -0.057 | 0.090 | 0.071 |
| 37.7 | A | -0.0383 0.0239 -0.0732 | 0.086 | 0.033 | 0.314 | -0.102 | 0.164 | -0.053 | 0.144 |
| 42.2 | A | -0.0613 0.0804 0.1022 | 0.176 | 0.303 | 0.490 | 0.385 | -0.294 | -0.231 | 0.323 |
| 43.5 | A | -0.0399 0.0067 0.0474 | 0.070 | 0.002 | 0.099 | 0.014 | -0.083 | -0.012 | 0.057 |
| 44.8 | A | -0.0114 0.0149 0.0871 | 0.005 | 0.009 | 0.314 | 0.054 | -0.041 | -0.007 | 0.110 |
| 46.0 | A | 0.1153 -0.0397 -0.0456 | 0.524 | 0.062 | 0.082 | 0.071 | -0.207 | -0.180 | 0.223 |
| 50.8 | A | 0.0279 0.0098 -0.1087 | 0.025 | 0.003 | 0.382 | -0.034 | -0.098 | 0.009 | 0.137 |
| 54.0 | A | -0.0078 0.0562 0.0520 | 0.002 | 0.090 | 0.077 | 0.084 | -0.012 | -0.013 | 0.057 |
| 55.4 | A | 0.0127 0.0406 0.0809 | 0.004 | 0.045 | 0.178 | 0.089 | 0.028 | 0.014 | 0.076 |
| 55.9 | A | -0.0831 0.0558 -0.0358 | 0.184 | 0.083 | 0.034 | -0.053 | 0.079 | -0.124 | 0.100 |
| 58.9 | A | -0.0065 0.0349 0.0262 | 0.001 | 0.029 | 0.017 | 0.022 | -0.004 | -0.005 | 0.016 |
| 61.3 | A | 0.0120 0.0086 0.0028 | 0.003 | 0.002 | 0.000 | 0.001 | 0.001 | 0.002 | 0.002 |
| 62.9 | A | 0.0613 -0.0157 -0.0639 | 0.079 | 0.005 | 0.086 | 0.021 | -0.082 | -0.020 | 0.057 |
| 66.1 | A | -0.0119 0.0590 0.0535 | 0.003 | 0.066 | 0.054 | 0.060 | -0.012 | -0.013 | 0.041 |
| 69.0 | A | 0.0115 0.0492 -0.0947 | 0.002 | 0.042 | 0.157 | -0.082 | -0.019 | 0.010 | 0.067 |
| 72.6 | A | -0.0274 0.0274 0.0668 | 0.012 | 0.012 | 0.071 | 0.029 | -0.029 | -0.012 | 0.031 |
| 76.9 | A | -0.0083 0.0801 -0.0146 | 0.001 | 0.090 | 0.003 | -0.017 | 0.002 | -0.009 | 0.031 |
| 81.1 | A | -0.0083 0.0491 -0.0531 | 0.001 | 0.030 | 0.036 | -0.033 | 0.006 | -0.005 | 0.022 |
| 83.3 | A | 0.0392 0.0791 0.1103 | 0.018 | 0.075 | 0.146 | 0.105 | 0.052 | 0.037 | 0.080 |
| 89.6 | A | -0.2423 -0.1281 -0.1793 | 0.609 | 0.170 | 0.334 | 0.238 | 0.451 | 0.322 | 0.371 |
| 91.2 | A | 0.0904 0.0159 0.0067 | 0.082 | 0.003 | 0.000 | 0.001 | 0.006 | 0.014 | 0.028 |
| 96.6 | A | 0.0114 0.0496 -0.0757 | 0.001 | 0.022 | 0.051 | -0.033 | -0.008 | 0.005 | 0.025 |
| 100.7 | A | 0.0554 -0.0877 -0.0565 | 0.025 | 0.063 | 0.026 | 0.041 | -0.026 | -0.040 | 0.038 |
| 102.2 | A | 0.0083 0.0571 0.0041 | 0.001 | 0.026 | 0.000 | 0.002 | 0.000 | 0.004 | 0.009 |
| 109.5 | A | 0.0418 0.2093 -0.0251 | 0.012 | 0.305 | 0.004 | -0.036 | -0.007 | 0.061 | 0.107 |
| 111.6 | A | -0.0249 0.0186 -0.1920 | 0.004 | 0.002 | 0.246 | -0.024 | 0.032 | -0.003 | 0.084 |
| 115.3 | A | -0.0537 0.0862 -0.0244 | 0.018 | 0.047 | 0.004 | -0.013 | 0.008 | -0.029 | 0.023 |
| 127.0 | A | 0.0340 0.0113 0.0499 | 0.006 | 0.001 | 0.013 | 0.003 | 0.009 | 0.002 | 0.006 |
| 127.3 | A | 0.0901 0.0649 -0.0162 | 0.042 | 0.022 | 0.001 | -0.005 | -0.007 | 0.030 | 0.022 |
| 129.6 | A | -0.2106 0.1124 -0.0706 | 0.220 | 0.063 | 0.025 | -0.039 | 0.074 | -0.117 | 0.102 |
| 135.9 | A | -0.0545 -0.0828 -0.0932 | 0.013 | 0.031 | 0.039 | 0.035 | 0.023 | 0.020 | 0.028 |
| 136.4 | A | -0.0445 0.1048 -0.0403 | 0.009 | 0.049 | 0.007 | -0.019 | 0.008 | -0.021 | 0.022 |
| 142.2 | A | 0.0116 0.0015 0.0888 | 0.001 | 0.000 | 0.032 | 0.001 | 0.004 | 0.000 | 0.011 |
| 146.4 | A | -0.0868 0.1612 -0.0067 | 0.029 | 0.101 | 0.000 | -0.004 | 0.002 | -0.054 | 0.043 |
| 151.7 | A | 0.2032 -0.0786 -0.0509 | 0.149 | 0.022 | 0.009 | 0.014 | -0.037 | -0.058 | 0.060 |
| 154.7 | A | 0.0358 0.2038 -0.0313 | 0.004 | 0.144 | 0.003 | -0.022 | -0.004 | 0.025 | 0.051 |
| 160.5 | A | -0.1229 0.0596 -0.1209 | 0.049 | 0.011 | 0.047 | -0.023 | 0.048 | -0.024 | 0.036 |
| 163.7 | A | 0.0099 0.0041 0.1891 | 0.000 | 0.000 | 0.111 | 0.002 | 0.006 | 0.000 | 0.037 |
| 165.6 | A | 0.0526 0.0365 0.0771 | 0.008 | 0.004 | 0.018 | 0.009 | 0.012 | 0.006 | 0.010 |
| 171.3 | A | 0.0241 -0.0505 0.0751 | 0.002 | 0.007 | 0.016 | -0.011 | 0.005 | -0.003 | 0.008 |
| 177.5 | A | -0.0063 -0.0705 0.0989 | 0.000 | 0.013 | 0.026 | -0.018 | -0.002 | 0.001 | 0.013 |
| 180.2 | A | 0.1373 -0.0484 0.0019 | 0.048 | 0.006 | 0.000 | 0.000 | 0.001 | -0.017 | 0.018 |
| 182.1 | A | -0.0460 -0.0040 0.0850 | 0.005 | 0.000 | 0.018 | -0.001 | -0.010 | 0.000 | 0.008 |
| 189.7 | A | 0.1098 0.2008 -0.0955 | 0.028 | 0.093 | 0.021 | -0.044 | -0.024 | 0.051 | 0.047 |
| 194.9 | A | 0.0806 -0.0224 0.0774 | 0.014 | 0.001 | 0.013 | -0.004 | 0.014 | -0.004 | 0.010 |
| 199.2 | A | 0.0264 -0.0957 0.0218 | 0.001 | 0.019 | 0.001 | -0.004 | 0.001 | -0.005 | 0.007 |
| 200.0 | A | -0.0312 -0.0471 0.0091 | 0.002 | 0.005 | 0.000 | -0.001 | -0.001 | 0.003 | 0.002 |
| 212.7 | A | -0.0011 -0.0366 -0.0387 | 0.000 | 0.002 | 0.003 | 0.003 | 0.000 | 0.000 | 0.002 |
| 216.0 | A | -0.0359 0.0238 -0.0617 | 0.002 | 0.001 | 0.007 | -0.003 | 0.004 | -0.002 | 0.003 |
| 221.7 | A | -0.0001 0.1094 -0.0743 | 0.000 | 0.020 | 0.009 | -0.014 | 0.000 | 0.000 | 0.010 |
| 234.4 | A | -0.0625 -0.0185 0.0362 | 0.006 | 0.001 | 0.002 | -0.001 | -0.003 | 0.002 | 0.003 |
| 236.6 | A | 0.0166 -0.1136 0.0211 | 0.000 | 0.019 | 0.001 | -0.004 | 0.001 | -0.003 | 0.007 |
| 245.6 | A | -0.0749 -0.0124 0.1188 | 0.008 | 0.000 | 0.019 | -0.002 | -0.012 | 0.001 | 0.009 |
| 255.1 | A | 0.1104 0.0744 -0.0581 | 0.016 | 0.007 | 0.004 | -0.006 | -0.008 | 0.011 | 0.009 |
| 265.5 | A | 0.0610 -0.0612 0.0821 | 0.004 | 0.004 | 0.008 | -0.006 | 0.006 | -0.004 | 0.006 |
| 276.4 | A | 0.0293 -0.1338 0.0746 | 0.001 | 0.020 | 0.006 | -0.011 | 0.002 | -0.004 | 0.009 |
| 285.0 | A | -0.0388 0.1088 -0.0155 | 0.002 | 0.012 | 0.000 | -0.002 | 0.001 | -0.004 | 0.005 |
| 316.7 | A | -0.0914 0.1100 -0.2334 | 0.007 | 0.010 | 0.045 | -0.021 | 0.018 | -0.008 | 0.021 |
| 326.8 | A | 0.2092 0.1327 -0.3899 | 0.034 | 0.014 | 0.119 | -0.040 | -0.064 | 0.022 | 0.055 |
| 333.2 | A | -0.3983 -0.0003 0.2880 | 0.119 | 0.000 | 0.062 | 0.000 | -0.086 | 0.000 | 0.060 |
| 338.5 | A | 0.4553 -0.0517 0.2248 | 0.151 | 0.002 | 0.037 | -0.008 | 0.074 | -0.017 | 0.063 |
| 349.8 | A | -0.1658 -0.0001 0.0242 | 0.019 | 0.000 | 0.000 | 0.000 | -0.003 | 0.000 | 0.006 |
| 358.1 | A | -0.1401 -0.0732 -0.0445 | 0.013 | 0.003 | 0.001 | 0.002 | 0.004 | 0.007 | 0.006 |
| 374.2 | A | 0.0035 -0.1489 -0.0179 | 0.000 | 0.013 | 0.000 | 0.002 | 0.000 | 0.000 | 0.004 |
| 378.4 | A | -0.0297 0.3024 0.1768 | 0.001 | 0.053 | 0.018 | 0.031 | -0.003 | -0.005 | 0.024 |
| 401.8 | A | 0.0112 -0.2324 -0.0009 | 0.000 | 0.028 | 0.000 | 0.000 | 0.000 | -0.001 | 0.009 |
| 404.8 | A | 0.0892 0.3976 -0.0195 | 0.004 | 0.080 | 0.000 | -0.004 | -0.001 | 0.018 | 0.028 |
| 407.4 | A | 0.0520 0.2704 0.1298 | 0.001 | 0.037 | 0.008 | 0.018 | 0.003 | 0.007 | 0.015 |
| 454.6 | A | -0.0326 -0.1317 0.0836 | 0.000 | 0.007 | 0.003 | -0.004 | -0.001 | 0.002 | 0.003 |
| 481.5 | A | -0.0531 0.0816 0.0367 | 0.001 | 0.002 | 0.000 | 0.001 | -0.001 | -0.002 | 0.001 |
| 590.8 | A | 0.4337 0.3276 -0.3691 | 0.045 | 0.026 | 0.033 | -0.029 | -0.038 | 0.034 | 0.034 |
| 619.6 | A | -0.2170 0.4223 0.1481 | 0.010 | 0.039 | 0.005 | 0.014 | -0.007 | -0.020 | 0.018 |
| 633.1 | A | 0.1162 0.1589 0.4567 | 0.003 | 0.005 | 0.043 | 0.015 | 0.011 | 0.004 | 0.017 |
| 637.1 | A | -0.5187 -0.1907 0.1863 | 0.055 | 0.007 | 0.007 | -0.007 | -0.020 | 0.020 | 0.023 |
| 686.6 | A | -0.2911 0.4009 -0.2715 | 0.015 | 0.028 | 0.013 | -0.019 | 0.014 | -0.021 | 0.019 |
| 721.5 | A | 0.4838 0.0383 0.2307 | 0.037 | 0.000 | 0.009 | 0.001 | 0.018 | 0.003 | 0.015 |
| 724.9 | A | 0.4234 -0.0998 -0.3889 | 0.028 | 0.002 | 0.024 | 0.006 | -0.026 | -0.007 | 0.018 |
| 804.0 | A | 0.1330 0.5847 0.3579 | 0.002 | 0.044 | 0.017 | 0.027 | 0.006 | 0.010 | 0.021 |
| 860.5 | A | 0.1794 -0.9083 0.7851 | 0.004 | 0.093 | 0.069 | -0.080 | 0.016 | -0.018 | 0.055 |
| 866.8 | A | -0.1999 0.1440 -0.7985 | 0.004 | 0.002 | 0.071 | -0.013 | 0.018 | -0.003 | 0.026 |
| 932.6 | A | 0.3735 0.2648 0.5853 | 0.013 | 0.007 | 0.033 | 0.015 | 0.021 | 0.009 | 0.018 |
| 944.2 | A | -0.1403 0.1553 -0.5136 | 0.002 | 0.002 | 0.025 | -0.007 | 0.007 | -0.002 | 0.010 |

With ε∞, the static permittivity is:

```
10.863  -0.312   1.259
-0.312  13.729   0.466
 1.259   0.466  15.051
```

Its principal values are 10.46, 13.71 and 15.48, with a mean of 13.21, of which the lattice gives 45%. It is the value at fixed cell shape, harmonic and at 0 K.

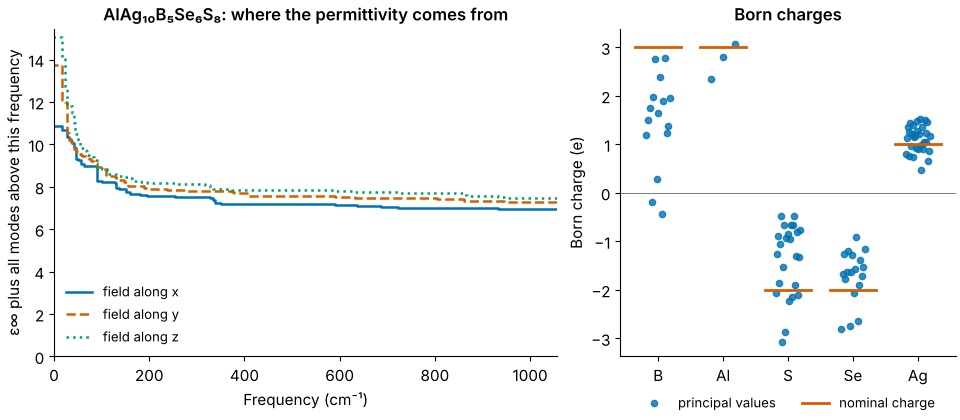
Left: the diagonal entries of the permittivity of ordering F1-1 (P1), as ε∞ plus what each real polar mode adds, summed from the highest mode down, so that they reach the static values at zero frequency. Right: the three principal values of the Born charge of each site, by element.

## Longitudinal modes

A long longitudinal wave of polarisation carries its own field, which stiffens it. For a wave along the unit vector q, the dynamical matrix gains 4π(e²/4πε₀) (q·p)(q·p)′/(V q·ε∞·q) between any two polar modes. The table has the polar modes' frequencies in cm⁻¹, in order, without that field and for waves along each axis. A row needn't be one mode throughout, since the field mixes them.

| No field | q along x | q along y | q along z |
| --- | --- | --- | --- |
| 17.6 | 17.7 | 18.6 | 18.1 |
| 23.0 | 23.1 | 23.1 | 24.1 |
| 27.7 | 28.1 | 29.4 | 28.6 |
| 31.7 | 31.8 | 31.7 | 31.7 |
| 32.5 | 32.6 | 33.2 | 32.6 |
| 36.0 | 36.1 | 36.2 | 36.0 |
| 37.7 | 37.9 | 37.8 | 38.2 |
| 42.2 | 42.4 | 42.9 | 42.8 |
| 43.5 | 43.6 | 43.5 | 43.7 |
| 44.8 | 44.8 | 44.9 | 45.5 |
| 46.0 | 47.3 | 46.2 | 46.4 |
| 50.8 | 50.8 | 50.8 | 51.7 |
| 54.0 | 54.0 | 54.2 | 54.2 |
| 55.4 | 55.4 | 55.5 | 55.8 |
| 55.9 | 56.5 | 56.2 | 56.4 |
| 58.9 | 58.9 | 59.0 | 58.9 |
| 61.3 | 61.3 | 61.3 | 61.3 |
| 62.9 | 63.2 | 62.9 | 63.2 |
| 66.1 | 66.2 | 66.4 | 66.3 |
| 69.0 | 69.0 | 69.1 | 69.6 |
| 72.6 | 72.6 | 72.6 | 72.9 |
| 76.9 | 76.9 | 77.3 | 76.9 |
| 81.1 | 81.1 | 81.2 | 81.2 |
| 83.3 | 83.4 | 83.6 | 83.9 |
| 89.6 | 90.9 | 90.4 | 91.1 |
| 91.2 | 93.5 | 91.2 | 91.5 |
| 96.6 | 96.6 | 96.7 | 97.0 |
| 100.7 | 100.9 | 101.0 | 100.9 |
| 102.2 | 102.2 | 102.4 | 102.2 |
| 109.5 | 109.5 | 111.3 | 109.5 |
| 111.6 | 111.6 | 111.7 | 113.4 |
| 115.3 | 115.4 | 115.7 | 115.3 |
| 127.0 | 127.1 | 127.0 | 127.1 |
| 127.3 | 127.5 | 127.4 | 127.3 |
| 129.6 | 131.5 | 130.1 | 129.8 |
| 135.9 | 136.1 | 136.0 | 136.2 |
| 136.4 | 136.5 | 136.9 | 136.5 |
| 142.2 | 142.2 | 142.2 | 142.5 |
| 146.4 | 146.6 | 147.3 | 146.4 |
| 151.7 | 153.3 | 151.9 | 151.8 |
| 154.7 | 154.8 | 156.5 | 154.8 |
| 160.5 | 161.2 | 160.7 | 160.9 |
| 163.7 | 163.7 | 163.7 | 164.8 |
| 165.6 | 165.7 | 165.6 | 166.0 |
| 171.3 | 171.3 | 171.4 | 171.5 |
| 177.5 | 177.5 | 177.6 | 177.8 |
| 180.2 | 180.8 | 180.3 | 180.2 |
| 182.1 | 182.2 | 182.1 | 182.3 |
| 189.7 | 190.1 | 191.0 | 190.0 |
| 194.9 | 195.1 | 194.9 | 195.1 |
| 199.2 | 199.3 | 199.5 | 199.3 |
| 200.0 | 200.1 | 200.2 | 200.0 |
| 212.7 | 212.7 | 212.7 | 212.7 |
| 216.0 | 216.1 | 216.1 | 216.1 |
| 221.7 | 221.7 | 222.0 | 221.8 |
| 234.4 | 234.5 | 234.4 | 234.4 |
| 236.6 | 236.6 | 236.9 | 236.6 |
| 245.6 | 245.7 | 245.6 | 245.9 |
| 255.1 | 255.4 | 255.3 | 255.2 |
| 265.5 | 265.6 | 265.6 | 265.7 |
| 276.4 | 276.4 | 276.8 | 276.5 |
| 285.0 | 285.1 | 285.3 | 285.0 |
| 316.7 | 316.8 | 316.9 | 317.4 |
| 326.8 | 327.2 | 327.0 | 328.7 |
| 333.2 | 334.7 | 333.2 | 334.8 |
| 338.5 | 343.2 | 338.5 | 339.9 |
| 349.8 | 350.6 | 349.8 | 349.8 |
| 358.1 | 358.6 | 358.1 | 358.1 |
| 374.2 | 374.2 | 374.5 | 374.2 |
| 378.4 | 378.4 | 379.6 | 378.9 |
| 401.8 | 401.8 | 402.2 | 401.8 |
| 404.8 | 404.9 | 406.2 | 404.8 |
| 407.4 | 407.5 | 409.8 | 407.7 |
| 454.6 | 454.6 | 454.8 | 454.7 |
| 481.5 | 481.6 | 481.6 | 481.5 |
| 590.8 | 592.6 | 591.8 | 592.0 |
| 619.6 | 620.0 | 621.2 | 619.8 |
| 633.1 | 633.2 | 633.4 | 634.7 |
| 637.1 | 639.8 | 637.5 | 637.6 |
| 686.6 | 687.4 | 688.0 | 687.2 |
| 721.5 | 722.8 | 721.6 | 721.8 |
| 724.9 | 727.4 | 725.0 | 726.2 |
| 804.0 | 804.2 | 806.3 | 804.8 |
| 860.5 | 860.8 | 865.7 | 862.6 |
| 866.8 | 867.1 | 867.6 | 872.8 |
| 932.6 | 933.6 | 933.1 | 934.6 |
| 944.2 | 944.4 | 944.4 | 946.4 |

The Lyddane–Sachs–Teller relation checks the bookkeeping: the product of the squared frequencies with the field, over that without it, has to equal ε(0)/ε∞ along q. Along x the product is 1.560, and 10.863/6.965 = 1.560. Along y the product is 1.879, and 13.729/7.306 = 1.879. Along z the product is 2.008, and 15.051/7.494 = 2.008.

Over all directions the highest polar vibration reaches 947 cm⁻¹, against 944 without the field.

## Error bars

The mean of ε∞ is 7.25 ± 0.02. Worked out again, it changes by 0.018 with ε∞ raised by the program's estimate of its error.

The mean static permittivity is 13.21 ± 0.08. Worked out again, it changes by 0.068 with every frequency raised by 0.24%, as the tests moved the first frozen mode, with its noise added in quadrature; by 0.033 with the Born charges raised by the program's estimate of their error; by 0.018 with ε∞ raised by the program's estimate of its error. In quadrature those give 0.078.

The error bars are numerical, and rounded up. They leave out the functional's own error, which is usually the larger, and all effects of temperature.

```
Our DFT code, r²SCAN, ε∞ and the Born charges: 30 atoms (P1 at rest), 4×4×3 k-points, 500 eV, 12 s on one NVIDIA H100 GPU
```

## Limits

The static value is harmonic, at 0 K and fixed cell shape, and leaves out any conduction by ions or electrons. The gap in r²SCAN is 1.27 eV. Such functionals usually make gaps too narrow, which makes ε∞ too high.

Further known sources of error: an incomplete relaxation.
